# Thermal expansion and heat capacity: Mg5Sb4S2O9, polymorph S1

The nominal charges in Mg5Sb4S2O9 are Mg +2, Sb +3, S -2 and O -2.

The phonons here are calculated in the learned interatomic potential that was used for the structure search.

A harmonic crystal doesn't expand. A real one does because its frequencies change with strain, so that straining it can lower the phonons' free energy at the cost of some elastic energy. Two routes are taken. The first expands to first order about the static structure, which gives every direction. The second finds the least of the free energy over several volumes, which also gives the bulk modulus against temperature, but it keeps the static shape of the cell at each volume. Neither includes the change of frequency that the phonons' own amplitudes bring.

Polymorph S1's values are those of ordering S1 (P-1, 40 atoms) alone. It stands for 100% of the weight at 300 K, which is its own and that of any other orderings that weren't calculated and are assigned to it. It is periodic, so disorder among the sites isn't included.

## Polymorph S1

The ordering (P-1, 40 atoms) was taken from DFT and relaxed again in the learned potential, since phonons need a structure at rest in the forces that are used. Its volume went from 16.155 to 16.164 Å³ per atom, a change of 0.1%, and the furthest that an atom moved within the cell was 0.028 Å. The conventional cell is then a = 7.967, b = 8.101 and c = 10.856 Å, with α = 98.3°, β = 106.6° and γ = 100.1°.

The force constants come from moving each of the 40 atoms of the primitive cell by ±0.02 Å along three axes, in a supercell of 2520 atoms whose shortest repeat is 36.6 Å. On a mesh of 8×8×6 wave vectors, which avoids Γ, the frequencies reach 23.52 THz and average 10.07 THz. The lowest is 0.27 THz, so none is imaginary.

The mesh's modes are spread as follows, per atom of the crystal. Each mode is divided among the elements by their shares of its kinetic energy.

| Frequency (THz) | All | O | Mg | S | Sb |
| --- | --- | --- | --- | --- | --- |
| 0.00 to 0.78 | 0.0052 | 0.0009 | 0.0008 | 0.0004 | 0.0032 |
| 0.78 to 1.57 | 0.0743 | 0.0107 | 0.0088 | 0.0051 | 0.0497 |
| 1.57 to 2.35 | 0.1387 | 0.0151 | 0.0126 | 0.0108 | 0.1001 |
| 2.35 to 3.14 | 0.1458 | 0.0186 | 0.0131 | 0.0137 | 0.1004 |
| 3.14 to 3.92 | 0.1874 | 0.0229 | 0.0132 | 0.0394 | 0.1120 |
| 3.92 to 4.70 | 0.1462 | 0.0212 | 0.0236 | 0.0405 | 0.0609 |
| 4.70 to 5.49 | 0.1449 | 0.0317 | 0.0299 | 0.0365 | 0.0468 |
| 5.49 to 6.27 | 0.1314 | 0.0418 | 0.0565 | 0.0194 | 0.0137 |
| 6.27 to 7.06 | 0.1070 | 0.0416 | 0.0500 | 0.0055 | 0.0099 |
| 7.06 to 7.84 | 0.1345 | 0.0533 | 0.0588 | 0.0119 | 0.0106 |
| 7.84 to 8.62 | 0.1444 | 0.0513 | 0.0543 | 0.0278 | 0.0110 |
| 8.62 to 9.41 | 0.1264 | 0.0547 | 0.0551 | 0.0103 | 0.0064 |
| 9.41 to 10.19 | 0.1388 | 0.0528 | 0.0533 | 0.0229 | 0.0098 |
| 10.19 to 10.98 | 0.1536 | 0.0698 | 0.0535 | 0.0201 | 0.0103 |
| 10.98 to 11.76 | 0.1305 | 0.0513 | 0.0446 | 0.0246 | 0.0100 |
| 11.76 to 12.54 | 0.1255 | 0.0660 | 0.0480 | 0.0048 | 0.0067 |
| 12.54 to 13.33 | 0.1154 | 0.0712 | 0.0387 | 0.0014 | 0.0041 |
| 13.33 to 14.11 | 0.1246 | 0.0783 | 0.0402 | 0.0019 | 0.0042 |
| 14.11 to 14.90 | 0.0855 | 0.0570 | 0.0257 | 0.0008 | 0.0021 |
| 14.90 to 15.68 | 0.0720 | 0.0550 | 0.0144 | 0.0009 | 0.0017 |
| 15.68 to 16.46 | 0.0780 | 0.0533 | 0.0228 | 0.0004 | 0.0015 |
| 16.46 to 17.25 | 0.0661 | 0.0468 | 0.0167 | 0.0002 | 0.0025 |
| 17.25 to 18.03 | 0.0294 | 0.0251 | 0.0024 | 0.0002 | 0.0017 |
| 18.03 to 18.82 | 0.0635 | 0.0571 | 0.0027 | 0.0002 | 0.0035 |
| 18.82 to 19.60 | 0.0431 | 0.0390 | 0.0017 | 0.0001 | 0.0023 |
| 19.60 to 20.38 | 0.0374 | 0.0338 | 0.0015 | 0.0001 | 0.0019 |
| 20.38 to 21.17 | 0.0876 | 0.0804 | 0.0025 | 0.0002 | 0.0045 |
| 21.17 to 21.95 | 0.0643 | 0.0595 | 0.0013 | 0.0001 | 0.0034 |
| 21.95 to 22.74 | 0.0643 | 0.0588 | 0.0020 | 0.0001 | 0.0035 |
| 22.74 to 23.52 | 0.0339 | 0.0308 | 0.0013 | 0.0000 | 0.0017 |

### Heat capacity and entropy

With x = hν/kT, a mode adds k·x²eˣ/(eˣ − 1)² to the heat capacity, k[x/(eˣ − 1) − ln(1 − e⁻ˣ)] to the entropy, and hν/2 + kT ln(1 − e⁻ˣ) to the free energy. These are averaged over the mesh, and given per atom. The mean square frequency is 136.36 THz², which corresponds to a Debye temperature of (h/k)·√(5⟨ν²⟩/3) = 724 K.

| T (K) | Free energy (meV) | Energy (meV) | Entropy (k) | Cv (k) | Cv (J/(g K)) |
| --- | --- | --- | --- | --- | --- |
| 0 | 62.46 | 62.46 | 0.0000 | 0.0000 | 0.0000 |
| 30 | 62.40 | 62.62 | 0.0838 | 0.1918 | 0.0391 |
| 40 | 62.30 | 62.83 | 0.1557 | 0.3146 | 0.0641 |
| 50 | 62.13 | 63.16 | 0.2394 | 0.4397 | 0.0895 |
| 75 | 61.36 | 64.44 | 0.4759 | 0.7453 | 0.1518 |
| 100 | 60.07 | 66.36 | 0.7303 | 1.0334 | 0.2104 |
| 125 | 58.21 | 68.87 | 0.9896 | 1.2960 | 0.2639 |
| 150 | 55.80 | 71.92 | 1.2469 | 1.5280 | 0.3111 |
| 200 | 49.36 | 79.35 | 1.7401 | 1.8992 | 0.3867 |
| 250 | 40.86 | 88.14 | 2.1942 | 2.1656 | 0.4410 |
| 300 | 30.51 | 97.90 | 2.6068 | 2.3552 | 0.4796 |
| 350 | 18.46 | 108.35 | 2.9806 | 2.4913 | 0.5073 |
| 400 | 4.87 | 119.31 | 3.3201 | 2.5909 | 0.5276 |
| 450 | −10.11 | 130.64 | 3.6298 | 2.6651 | 0.5427 |
| 500 | −26.37 | 142.25 | 3.9136 | 2.7216 | 0.5542 |
| 600 | −62.32 | 166.07 | 4.4173 | 2.7997 | 0.5701 |
| 700 | −102.31 | 190.43 | 4.8529 | 2.8496 | 0.5802 |
| 800 | −145.81 | 215.14 | 5.2357 | 2.8832 | 0.5871 |
| 900 | −192.42 | 240.09 | 5.5768 | 2.9068 | 0.5919 |
| 1000 | −241.83 | 265.22 | 5.8840 | 2.9239 | 0.5954 |

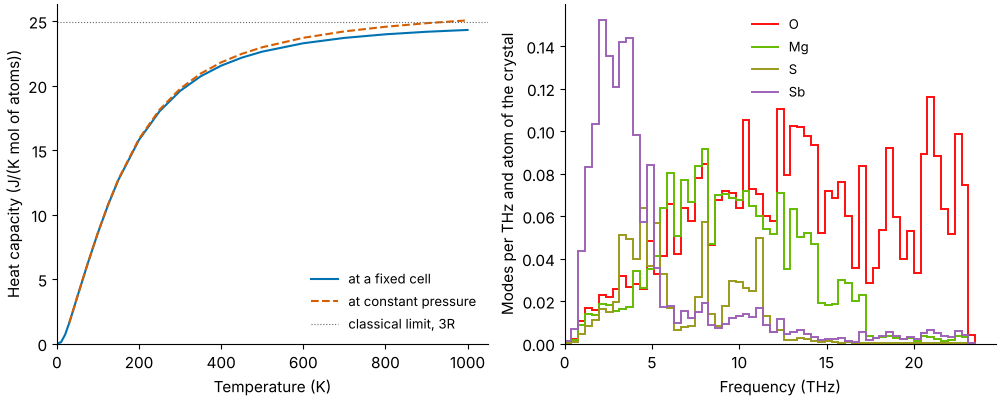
The lattice's heat capacity in S1 (left), and the density of the phonons from which it comes, divided among the elements by their shares of each mode's kinetic energy (right).

### Stiffness

The cell was strained by ±0.6% in each of the six Voigt directions, with shears as engineering strains, and its atoms were relaxed each time. x, y and z are the Cartesian axes in which the conventional cell's unit vectors are a = (1.000, 0.000, 0.000), b = (−0.175, 0.984, 0.000), c = (−0.287, −0.198, 0.937). Stresses are in GPa, and positive in tension.

| Strain | xx | yy | zz | yz | xz | xy | Energy (meV/atom) | Largest shift (Å) |
| --- | --- | --- | --- | --- | --- | --- | --- | --- |
| +xx | 0.695 | 0.084 | 0.181 | −0.028 | −0.030 | 0.006 | 0.213 | 0.011 |
| −xx | −0.714 | −0.090 | −0.189 | 0.029 | 0.026 | −0.004 | 0.218 | 0.011 |
| +yy | 0.082 | 0.252 | 0.099 | −0.012 | 0.010 | 0.017 | 0.077 | 0.015 |
| −yy | −0.092 | −0.277 | −0.105 | 0.012 | −0.011 | −0.019 | 0.083 | 0.015 |
| +zz | 0.180 | 0.097 | 0.547 | −0.032 | −0.055 | −0.003 | 0.166 | 0.015 |
| −zz | −0.190 | −0.106 | −0.564 | 0.034 | 0.056 | 0.002 | 0.172 | 0.015 |
| +yz | −0.029 | −0.015 | −0.035 | 0.125 | 0.006 | −0.008 | 0.040 | 0.012 |
| −yz | 0.028 | 0.009 | 0.030 | −0.126 | −0.005 | 0.008 | 0.040 | 0.012 |
| +xz | −0.030 | 0.010 | −0.057 | 0.006 | 0.220 | −0.036 | 0.069 | 0.010 |
| −xz | 0.026 | −0.011 | 0.054 | −0.005 | −0.218 | 0.036 | 0.068 | 0.010 |
| +xy | 0.003 | 0.015 | −0.004 | −0.008 | −0.035 | 0.147 | 0.047 | 0.012 |
| −xy | −0.007 | −0.021 | 0.001 | 0.008 | 0.036 | −0.147 | 0.047 | 0.012 |

Each column of the stiffness is the difference between two such stresses over 0.012. So C₁₁ = (0.695 − (−0.714))/0.012 = 117.4 GPa. Making the matrix symmetric and giving it the relaxed structure's symmetry changes no entry by more than 0.1 GPa.

| C (GPa) | xx | yy | zz | yz | xz | xy |
| --- | --- | --- | --- | --- | --- | --- |
| xx | 117.4 | 14.5 | 30.8 | −4.8 | −4.7 | 0.8 |
| yy | 14.5 | 44.1 | 17.0 | −2.0 | 1.7 | 3.0 |
| zz | 30.8 | 17.0 | 92.6 | −5.5 | −9.3 | −0.4 |
| yz | −4.8 | −2.0 | −5.5 | 20.9 | 0.9 | −1.3 |
| xz | −4.7 | 1.7 | −9.3 | 0.9 | 36.5 | −5.9 |
| xy | 0.8 | 3.0 | −0.4 | −1.3 | −5.9 | 24.6 |

Its least eigenvalue is 19.6 GPa, so it resists every strain. Its inverse is the compliance S, and one over the sum of S's upper left nine entries is the static bulk modulus under even pressure, 33.4 GPa.

### Grüneisen parameters

The force constants were calculated again in each of the twelve strained cells. A mode with eigenvector e and angular frequency ω then has γᵢ = −⟨e|∂D/∂εᵢ|e⟩/(2ω²) = −∂ln ω/∂εᵢ, where D is the dynamical matrix, and its volume parameter is the mean of γ along x, y and z. The optical modes at Γ are these. Modes within 0.005 THz share their mean. No separate long-range electric term is added to the phonons, so the splitting of longitudinal from transverse optical modes is missing at Γ and rough near it.

| Mode | THz | Mostly | γ xx | γ yy | γ zz | γ volume |
| --- | --- | --- | --- | --- | --- | --- |
| 4 | 1.36 | Sb 72% | 0.51 | 2.92 | 0.16 | 1.20 |
| 5 | 1.81 | Sb 78% | 1.09 | 0.11 | 0.53 | 0.58 |
| 6 | 2.01 | Sb 59% | 0.80 | 3.52 | −0.10 | 1.41 |
| 7 | 2.13 | Sb 75% | 1.08 | 0.56 | 0.70 | 0.78 |
| 8 | 2.26 | Sb 74% | 1.02 | 1.16 | 0.92 | 1.03 |
| 9 | 2.26 | Sb 73% | 1.02 | 1.16 | 0.92 | 1.03 |
| 10 | 2.54 | Sb 73% | 0.98 | 1.16 | 1.30 | 1.15 |
| 11 | 2.60 | Sb 74% | 1.34 | 1.99 | 0.88 | 1.40 |
| 12 | 2.80 | Sb 73% | 1.64 | 1.32 | 0.30 | 1.09 |
| 13 | 2.85 | Sb 73% | 1.33 | 0.99 | −0.68 | 0.55 |
| 14 | 2.90 | Sb 75% | 1.14 | 1.88 | 0.60 | 1.21 |
| 15 | 3.17 | S 63% | 1.03 | 0.16 | 1.14 | 0.77 |
| 16 | 3.30 | Sb 64% | 0.90 | 1.03 | 1.05 | 0.99 |
| 17 | 3.40 | Sb 61% | 1.52 | 0.88 | 0.44 | 0.95 |
| 18 | 3.45 | Sb 56% | 1.21 | 0.47 | 0.25 | 0.64 |
| 19 | 3.57 | Sb 72% | 0.82 | 0.22 | 0.86 | 0.63 |
| 20 | 3.65 | Sb 69% | 0.92 | 0.25 | 0.55 | 0.57 |
| 21 | 3.67 | Sb 67% | 0.39 | 0.23 | −0.18 | 0.15 |
| 22 | 3.76 | Sb 68% | 0.91 | 0.35 | 0.11 | 0.45 |
| 23 | 3.87 | S 45% | 0.35 | 0.06 | 0.85 | 0.42 |
| 24 | 4.02 | Sb 44% | 1.46 | 1.10 | 1.54 | 1.37 |
| 25 | 4.33 | Sb 40% | 1.94 | 0.99 | 0.55 | 1.16 |
| 26 | 4.37 | Sb 65% | 0.48 | −0.05 | 0.72 | 0.38 |
| 27 | 4.59 | S 47% | 1.98 | 0.73 | −0.18 | 0.84 |
| 28 | 4.62 | Mg 29% | 0.62 | 1.33 | 0.84 | 0.93 |
| 29 | 4.81 | Sb 35% | 1.26 | 1.31 | 0.27 | 0.95 |
| 30 | 4.99 | Mg 32% | 0.82 | 0.66 | −0.31 | 0.39 |
| 31 | 5.01 | S 45% | 0.81 | 0.98 | 0.59 | 0.79 |
| 32 | 5.13 | Sb 74% | 0.62 | 0.91 | 1.02 | 0.85 |
| 33 | 5.35 | S 68% | 1.29 | 1.23 | 0.82 | 1.11 |
| 34 | 5.46 | Mg 31% | 0.71 | 1.13 | 1.02 | 0.95 |
| 35 | 5.60 | Mg 32% | 1.37 | 2.14 | −0.21 | 1.10 |
| 36 | 5.77 | Mg 41% | 1.97 | 2.55 | −0.39 | 1.38 |
| 37 | 5.83 | Mg 50% | 1.00 | 1.06 | 0.53 | 0.87 |
| 38 | 6.07 | O 43% | 0.87 | 0.51 | 0.07 | 0.48 |
| 39 | 6.16 | O 42% | 0.91 | 0.21 | 0.61 | 0.58 |
| 40 | 6.41 | Mg 48% | 1.60 | 0.99 | 0.30 | 0.96 |
| 41 | 6.73 | Mg 55% | 1.29 | 0.63 | −0.22 | 0.57 |
| 42 | 6.75 | Mg 47% | 1.28 | 0.08 | 0.35 | 0.57 |
| 43 | 6.93 | Mg 61% | 1.10 | 0.88 | 1.43 | 1.14 |
| 44 | 7.14 | O 45% | 1.01 | 0.20 | 0.16 | 0.45 |
| 45 | 7.19 | Mg 41% | 0.90 | 0.77 | 0.22 | 0.63 |
| 46 | 7.48 | Mg 49% | 1.27 | 0.68 | 0.63 | 0.86 |
| 47 | 7.69 | S 32% | 0.19 | 0.78 | 0.09 | 0.35 |
| 48 | 7.82 | Mg 37% | 0.73 | 0.73 | 0.39 | 0.61 |
| 49 | 7.84 | O 51% | 0.83 | 0.28 | 0.69 | 0.60 |
| 50 | 7.91 | O 52% | 1.08 | 0.95 | 0.83 | 0.95 |
| 51 | 7.95 | Mg 42% | 0.67 | 0.47 | 0.71 | 0.61 |
| 52 | 8.12 | Mg 35% | 0.50 | 0.45 | 0.72 | 0.56 |
| 53 | 8.19 | O 53% | 1.12 | 0.27 | 0.41 | 0.60 |
| 54 | 8.28 | Mg 49% | 0.88 | 0.39 | 0.25 | 0.51 |
| 55 | 8.74 | Mg 55% | 0.86 | 0.04 | 0.68 | 0.53 |
| 56 | 8.85 | Mg 51% | 0.80 | 0.21 | 0.50 | 0.51 |
| 57 | 8.92 | O 46% | 0.91 | −0.10 | 0.03 | 0.28 |
| 58 | 8.94 | Mg 62% | 1.04 | 0.22 | 0.50 | 0.58 |
| 59 | 9.06 | O 39% | 1.10 | 0.14 | 0.27 | 0.50 |
| 60 | 9.31 | O 72% | 1.03 | 0.42 | 0.68 | 0.71 |
| 61 | 9.62 | S 48% | 0.67 | 0.31 | 0.70 | 0.56 |
| 62 | 9.78 | Mg 45% | 0.93 | 0.40 | 0.50 | 0.61 |
| 63 | 9.87 | O 42% | 1.25 | 0.35 | 0.82 | 0.81 |
| 64 | 10.00 | Mg 35% | 0.66 | 0.41 | 0.71 | 0.59 |
| 65 | 10.19 | O 48% | 1.17 | 0.44 | 0.97 | 0.86 |
| 66 | 10.19 | O 59% | 1.17 | 0.44 | 0.97 | 0.86 |
| 67 | 10.35 | O 44% | 0.82 | 0.17 | 0.21 | 0.40 |
| 68 | 10.46 | O 63% | 0.83 | 0.12 | 0.81 | 0.59 |
| 69 | 10.48 | Mg 66% | 1.48 | 0.15 | 0.82 | 0.82 |
| 70 | 10.73 | O 37% | 0.35 | 0.17 | 0.20 | 0.24 |
| 71 | 10.88 | Mg 51% | 1.13 | −0.12 | 1.26 | 0.75 |
| 72 | 10.94 | Mg 40% | 1.08 | 0.35 | 0.56 | 0.66 |
| 73 | 11.04 | O 66% | 0.73 | 0.07 | 0.47 | 0.43 |
| 74 | 11.25 | S 58% | 0.29 | 0.37 | 0.17 | 0.28 |
| 75 | 11.29 | Mg 52% | 1.40 | 0.17 | 0.68 | 0.75 |
| 76 | 11.59 | O 52% | 1.12 | 0.01 | 0.78 | 0.64 |
| 77 | 11.65 | O 70% | 0.78 | 0.56 | 1.68 | 1.01 |
| 78 | 12.02 | Mg 60% | 0.96 | 0.45 | 1.46 | 0.96 |
| 79 | 12.08 | O 42% | 0.90 | 0.12 | 0.57 | 0.53 |
| 80 | 12.29 | O 52% | 0.89 | 0.22 | 1.29 | 0.80 |
| 81 | 12.33 | O 63% | 0.65 | 0.24 | 0.72 | 0.54 |
| 82 | 12.37 | O 55% | 1.14 | 0.16 | 0.75 | 0.68 |
| 83 | 12.79 | O 62% | 1.24 | 0.37 | 1.27 | 0.96 |
| 84 | 12.98 | O 66% | 1.36 | 0.22 | 1.00 | 0.86 |
| 85 | 13.01 | O 57% | 0.84 | 0.43 | 2.07 | 1.11 |
| 86 | 13.10 | O 69% | 0.61 | 0.20 | 1.32 | 0.71 |
| 87 | 13.46 | O 75% | 0.90 | 0.14 | 1.02 | 0.69 |
| 88 | 13.50 | O 52% | 1.23 | 0.15 | 1.29 | 0.89 |
| 89 | 13.68 | O 82% | 0.83 | 0.13 | 1.14 | 0.70 |
| 90 | 13.74 | Mg 68% | 1.43 | 0.31 | 1.23 | 0.99 |
| 91 | 13.91 | O 75% | 0.69 | 0.40 | 1.12 | 0.73 |
| 92 | 14.25 | O 62% | 0.60 | 0.49 | 1.42 | 0.84 |
| 93 | 14.27 | O 67% | 1.19 | 0.02 | 1.23 | 0.81 |
| 94 | 14.28 | O 62% | 1.10 | −0.04 | 1.23 | 0.76 |
| 95 | 14.56 | O 72% | 0.95 | 0.09 | 0.69 | 0.58 |
| 96 | 15.17 | O 85% | 0.59 | −0.09 | 0.57 | 0.36 |
| 97 | 15.48 | O 73% | 1.04 | −0.04 | 1.10 | 0.70 |
| 98 | 15.96 | O 66% | 0.93 | 0.05 | 0.66 | 0.55 |
| 99 | 15.97 | O 70% | 0.93 | 0.05 | 0.66 | 0.55 |
| 100 | 16.03 | O 70% | 0.71 | 0.16 | 0.82 | 0.57 |
| 101 | 16.21 | O 66% | 0.85 | 0.11 | 0.63 | 0.53 |
| 102 | 16.85 | O 55% | 0.53 | −0.56 | 0.49 | 0.15 |
| 103 | 17.09 | O 88% | 0.49 | −0.22 | −0.04 | 0.08 |
| 104 | 17.16 | O 85% | 0.40 | −0.13 | 0.73 | 0.33 |
| 105 | 18.23 | O 87% | 0.49 | −0.08 | 0.40 | 0.27 |
| 106 | 18.41 | O 91% | 0.61 | 0.07 | 0.89 | 0.52 |
| 107 | 18.65 | O 93% | 0.49 | 0.08 | 0.71 | 0.43 |
| 108 | 19.03 | O 90% | 0.62 | −0.12 | 0.63 | 0.37 |
| 109 | 19.78 | O 90% | 0.72 | −0.01 | 0.37 | 0.36 |
| 110 | 19.83 | O 90% | 0.64 | −0.01 | 0.49 | 0.38 |
| 111 | 20.55 | O 90% | 0.70 | 0.06 | 0.20 | 0.32 |
| 112 | 20.64 | O 92% | 0.72 | 0.18 | 0.60 | 0.50 |
| 113 | 20.85 | O 93% | 0.61 | −0.02 | 0.25 | 0.28 |
| 114 | 21.15 | O 93% | 0.29 | −0.04 | 0.66 | 0.30 |
| 115 | 21.26 | O 93% | 0.76 | 0.28 | 0.47 | 0.50 |
| 116 | 21.55 | O 94% | 0.43 | 0.05 | 0.61 | 0.36 |
| 117 | 21.71 | O 92% | 0.57 | 0.10 | 0.43 | 0.37 |
| 118 | 22.62 | O 92% | 0.63 | −0.04 | 0.27 | 0.29 |
| 119 | 22.64 | O 89% | 0.58 | 0.02 | 0.31 | 0.30 |
| 120 | 22.80 | O 93% | 0.60 | 0.00 | 0.35 | 0.32 |

Over the whole mesh, with the branches numbered by frequency at each wave vector:

| Branch | Range (THz) | Mean γ | Its standard deviation | Heat capacity at 300 K (k) | Mostly |
| --- | --- | --- | --- | --- | --- |
| 1 | 0.27 to 1.41 | 1.72 | 0.60 | 0.998 | Sb 65% |
| 2 | 0.34 to 1.51 | 1.34 | 0.56 | 0.997 | Sb 66% |
| 3 | 0.56 to 1.63 | 1.34 | 0.47 | 0.996 | Sb 68% |
| 4 | 1.23 to 1.85 | 1.31 | 0.33 | 0.994 | Sb 70% |
| 5 | 1.62 to 1.95 | 1.07 | 0.36 | 0.993 | Sb 73% |
| 6 | 1.83 to 2.07 | 1.05 | 0.32 | 0.992 | Sb 72% |
| 7 | 1.98 to 2.21 | 1.03 | 0.36 | 0.991 | Sb 72% |
| 8 | 2.10 to 2.34 | 1.05 | 0.28 | 0.990 | Sb 73% |
| 9 | 2.22 to 2.47 | 1.16 | 0.27 | 0.989 | Sb 73% |
| 10 | 2.33 to 2.63 | 1.11 | 0.22 | 0.987 | Sb 71% |
| 11 | 2.41 to 2.69 | 0.97 | 0.22 | 0.986 | Sb 71% |
| 12 | 2.63 to 2.84 | 0.81 | 0.21 | 0.984 | Sb 70% |
| 13 | 2.73 to 2.98 | 0.88 | 0.27 | 0.983 | Sb 70% |
| 14 | 2.88 to 3.12 | 1.02 | 0.29 | 0.981 | Sb 68% |
| 15 | 2.95 to 3.21 | 0.83 | 0.14 | 0.979 | Sb 53% |
| 16 | 3.12 to 3.37 | 0.64 | 0.15 | 0.978 | Sb 60% |
| 17 | 3.26 to 3.47 | 0.70 | 0.19 | 0.976 | Sb 62% |
| 18 | 3.36 to 3.52 | 0.66 | 0.23 | 0.975 | Sb 58% |
| 19 | 3.44 to 3.61 | 0.57 | 0.16 | 0.974 | Sb 62% |
| 20 | 3.56 to 3.70 | 0.62 | 0.17 | 0.972 | Sb 60% |
| 21 | 3.63 to 3.83 | 0.82 | 0.15 | 0.971 | Sb 62% |
| 22 | 3.76 to 3.95 | 0.67 | 0.21 | 0.969 | Sb 61% |
| 23 | 3.88 to 4.10 | 0.72 | 0.15 | 0.967 | Sb 48% |
| 24 | 3.97 to 4.16 | 0.95 | 0.23 | 0.965 | Sb 56% |
| 25 | 4.11 to 4.36 | 0.97 | 0.26 | 0.963 | Sb 45% |
| 26 | 4.20 to 4.45 | 1.00 | 0.26 | 0.961 | Sb 45% |
| 27 | 4.51 to 4.66 | 0.79 | 0.09 | 0.956 | S 50% |
| 28 | 4.57 to 4.77 | 0.85 | 0.11 | 0.955 | S 39% |
| 29 | 4.73 to 4.90 | 0.95 | 0.18 | 0.952 | Sb 35% |
| 30 | 4.80 to 5.03 | 0.84 | 0.16 | 0.950 | Sb 43% |
| 31 | 4.88 to 5.11 | 0.71 | 0.13 | 0.949 | Sb 47% |
| 32 | 5.03 to 5.26 | 0.68 | 0.15 | 0.945 | Sb 35% |
| 33 | 5.27 to 5.44 | 0.92 | 0.19 | 0.941 | S 40% |
| 34 | 5.35 to 5.56 | 0.99 | 0.17 | 0.939 | S 41% |
| 35 | 5.46 to 5.68 | 0.93 | 0.15 | 0.937 | Mg 42% |
| 36 | 5.58 to 5.99 | 0.93 | 0.25 | 0.932 | Mg 46% |
| 37 | 5.73 to 6.07 | 0.77 | 0.17 | 0.928 | Mg 43% |
| 38 | 5.95 to 6.21 | 0.69 | 0.16 | 0.925 | Mg 45% |
| 39 | 6.08 to 6.32 | 0.69 | 0.18 | 0.922 | Mg 44% |
| 40 | 6.26 to 6.61 | 0.68 | 0.17 | 0.917 | Mg 47% |
| 41 | 6.35 to 6.77 | 0.59 | 0.12 | 0.912 | Mg 46% |
| 42 | 6.68 to 6.91 | 0.64 | 0.14 | 0.907 | Mg 44% |
| 43 | 6.86 to 7.08 | 0.70 | 0.17 | 0.903 | Mg 49% |
| 44 | 6.99 to 7.26 | 0.63 | 0.08 | 0.899 | Mg 46% |
| 45 | 7.06 to 7.40 | 0.71 | 0.09 | 0.895 | Mg 47% |
| 46 | 7.30 to 7.55 | 0.71 | 0.10 | 0.890 | Mg 46% |
| 47 | 7.45 to 7.72 | 0.64 | 0.10 | 0.886 | Mg 41% |
| 48 | 7.55 to 7.82 | 0.67 | 0.10 | 0.883 | Mg 41% |
| 49 | 7.72 to 7.95 | 0.67 | 0.09 | 0.879 | Mg 39% |
| 50 | 7.81 to 8.03 | 0.62 | 0.10 | 0.876 | Mg 38% |
| 51 | 7.92 to 8.13 | 0.66 | 0.09 | 0.873 | Mg 37% |
| 52 | 8.01 to 8.29 | 0.65 | 0.09 | 0.870 | Mg 38% |
| 53 | 8.08 to 8.36 | 0.57 | 0.12 | 0.868 | Mg 32% |
| 54 | 8.29 to 8.57 | 0.36 | 0.09 | 0.861 | O 43% |
| 55 | 8.49 to 8.86 | 0.35 | 0.15 | 0.854 | Mg 46% |
| 56 | 8.66 to 8.98 | 0.58 | 0.13 | 0.849 | Mg 46% |
| 57 | 8.87 to 9.13 | 0.58 | 0.16 | 0.844 | O 45% |
| 58 | 8.96 to 9.31 | 0.63 | 0.16 | 0.840 | Mg 45% |
| 59 | 9.10 to 9.45 | 0.64 | 0.15 | 0.835 | Mg 41% |
| 60 | 9.24 to 9.59 | 0.62 | 0.17 | 0.831 | O 41% |
| 61 | 9.38 to 9.71 | 0.71 | 0.13 | 0.826 | O 37% |
| 62 | 9.43 to 9.82 | 0.76 | 0.13 | 0.822 | O 43% |
| 63 | 9.67 to 9.97 | 0.68 | 0.12 | 0.817 | Mg 38% |
| 64 | 9.85 to 10.13 | 0.66 | 0.11 | 0.812 | Mg 38% |
| 65 | 9.99 to 10.23 | 0.64 | 0.14 | 0.807 | O 42% |
| 66 | 10.08 to 10.37 | 0.73 | 0.14 | 0.803 | O 52% |
| 67 | 10.25 to 10.49 | 0.72 | 0.15 | 0.799 | O 53% |
| 68 | 10.37 to 10.61 | 0.63 | 0.11 | 0.796 | O 43% |
| 69 | 10.45 to 10.74 | 0.59 | 0.11 | 0.792 | Mg 42% |
| 70 | 10.63 to 10.89 | 0.59 | 0.13 | 0.787 | O 43% |
| 71 | 10.81 to 11.00 | 0.57 | 0.15 | 0.781 | O 41% |
| 72 | 10.89 to 11.13 | 0.50 | 0.14 | 0.777 | O 41% |
| 73 | 11.04 to 11.29 | 0.46 | 0.13 | 0.772 | O 32% |
| 74 | 11.16 to 11.44 | 0.50 | 0.15 | 0.768 | O 34% |
| 75 | 11.25 to 11.60 | 0.55 | 0.13 | 0.763 | O 42% |
| 76 | 11.47 to 11.79 | 0.71 | 0.17 | 0.755 | O 45% |
| 77 | 11.57 to 11.90 | 0.91 | 0.15 | 0.750 | O 47% |
| 78 | 11.77 to 12.07 | 0.78 | 0.13 | 0.745 | Mg 46% |
| 79 | 12.04 to 12.29 | 0.57 | 0.09 | 0.736 | O 59% |
| 80 | 12.18 to 12.41 | 0.65 | 0.12 | 0.731 | O 56% |
| 81 | 12.33 to 12.56 | 0.88 | 0.14 | 0.726 | O 53% |
| 82 | 12.37 to 12.72 | 0.84 | 0.08 | 0.722 | O 61% |
| 83 | 12.59 to 12.97 | 0.89 | 0.09 | 0.714 | O 65% |
| 84 | 12.78 to 13.09 | 0.87 | 0.11 | 0.707 | O 64% |
| 85 | 12.92 to 13.23 | 0.89 | 0.11 | 0.703 | O 61% |
| 86 | 13.10 to 13.36 | 0.81 | 0.09 | 0.698 | O 56% |
| 87 | 13.30 to 13.49 | 0.77 | 0.11 | 0.691 | O 60% |
| 88 | 13.42 to 13.70 | 0.78 | 0.11 | 0.686 | O 66% |
| 89 | 13.59 to 13.81 | 0.83 | 0.19 | 0.680 | O 62% |
| 90 | 13.75 to 13.97 | 0.80 | 0.18 | 0.674 | O 63% |
| 91 | 13.89 to 14.13 | 0.83 | 0.11 | 0.669 | O 63% |
| 92 | 14.07 to 14.35 | 0.82 | 0.07 | 0.661 | O 64% |
| 93 | 14.11 to 14.55 | 0.74 | 0.08 | 0.657 | O 64% |
| 94 | 14.36 to 14.82 | 0.65 | 0.05 | 0.648 | O 70% |
| 95 | 14.57 to 15.18 | 0.69 | 0.06 | 0.635 | O 72% |
| 96 | 15.13 to 15.34 | 0.45 | 0.08 | 0.624 | O 80% |
| 97 | 15.28 to 15.72 | 0.60 | 0.09 | 0.616 | O 78% |
| 98 | 15.58 to 15.94 | 0.57 | 0.02 | 0.605 | O 71% |
| 99 | 15.88 to 16.08 | 0.54 | 0.06 | 0.596 | O 69% |
| 100 | 16.05 to 16.25 | 0.49 | 0.07 | 0.589 | O 66% |
| 101 | 16.21 to 16.74 | 0.57 | 0.06 | 0.577 | O 67% |
| 102 | 16.82 to 17.06 | 0.15 | 0.05 | 0.563 | O 57% |
| 103 | 16.99 to 17.24 | 0.13 | 0.03 | 0.555 | O 86% |
| 104 | 17.19 to 18.04 | 0.29 | 0.06 | 0.538 | O 85% |
| 105 | 17.86 to 18.40 | 0.34 | 0.06 | 0.518 | O 88% |
| 106 | 18.37 to 18.63 | 0.49 | 0.03 | 0.506 | O 91% |
| 107 | 18.57 to 18.99 | 0.38 | 0.05 | 0.497 | O 90% |
| 108 | 18.94 to 19.27 | 0.33 | 0.06 | 0.483 | O 90% |
| 109 | 19.44 to 19.77 | 0.40 | 0.03 | 0.467 | O 90% |
| 110 | 19.83 to 20.45 | 0.32 | 0.04 | 0.453 | O 91% |
| 111 | 20.39 to 20.68 | 0.41 | 0.06 | 0.436 | O 91% |
| 112 | 20.61 to 20.92 | 0.38 | 0.07 | 0.428 | O 92% |
| 113 | 20.84 to 21.13 | 0.41 | 0.07 | 0.422 | O 92% |
| 114 | 21.00 to 21.30 | 0.36 | 0.06 | 0.416 | O 93% |
| 115 | 21.17 to 21.50 | 0.41 | 0.05 | 0.411 | O 92% |
| 116 | 21.57 to 22.01 | 0.36 | 0.01 | 0.397 | O 93% |
| 117 | 21.71 to 22.41 | 0.35 | 0.02 | 0.387 | O 92% |
| 118 | 22.40 to 22.71 | 0.32 | 0.02 | 0.372 | O 91% |
| 119 | 22.61 to 22.85 | 0.31 | 0.02 | 0.368 | O 92% |
| 120 | 22.72 to 23.52 | 0.29 | 0.02 | 0.363 | O 90% |

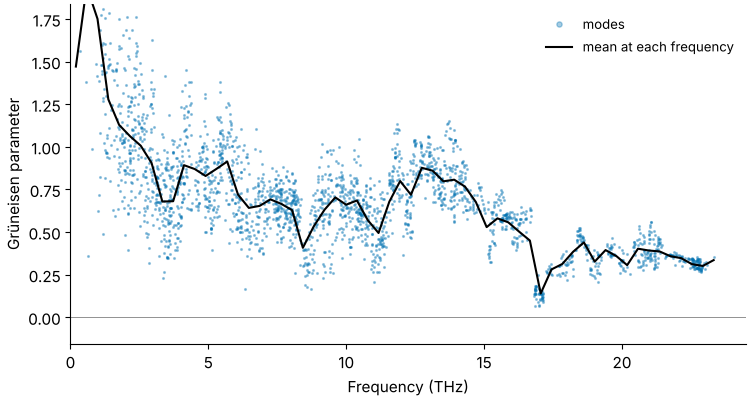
The volume Grüneisen parameters of 2,500 modes of S1 picked at random from the mesh, of which 16 lie outside the plot. A positive one softens as the crystal swells. Modes with a negative one hold 0.0% of the heat capacity at 300 K.

### Expansion to first order

Warming at a fixed cell builds up a thermal pressure, positive in compression, whose slope with temperature is Σ c·γᵢ/V over the modes, where c is a mode's heat capacity. Letting the cell yield turns that into α = S·Σ c·γ/V. At 300 K, Cv = 2.3552 k per atom and V = 16.164 Å³ per atom, so Cv/V = 2.0117 MPa/K.

| Direction | γ, weighted by heat capacity | Thermal pressure's slope (MPa/K) | α (10⁻⁶/K) |
| --- | --- | --- | --- |
| xx | 0.955 | 1.920 | 12.04 |
| yy | 0.604 | 1.216 | 21.70 |
| zz | 0.646 | 1.300 | 5.65 |
| yz | −0.074 | −0.150 | −0.86 |
| xz | −0.089 | −0.178 | −3.33 |
| xy | 0.017 | 0.034 | −2.44 |

The first three add up to a volume coefficient of 39.4×10⁻⁶/K, and the shears are engineering strains. The tensor's principal values are 5.2, 12.3, 21.9×10⁻⁶/K. Zero-point motion alone swells the static cell by 0.78% in volume. The heat capacity at constant pressure adds T·V·α·C·α, which is 0.0202 k per atom at 300 K.

| T (K) | γ = αBV/Cv | α along a (10⁻⁶/K) | along b | along c | α volume | Volume over the static one (%) | Cp (J/(K mol of atoms)) |
| --- | --- | --- | --- | --- | --- | --- | --- |
| 30 | 1.331 | 0.89 | 5.87 | 0.25 | 6.52 | 0.788 | 1.595 |
| 40 | 1.187 | 1.52 | 8.35 | 0.50 | 9.54 | 0.796 | 2.617 |
| 50 | 1.097 | 2.19 | 10.52 | 0.76 | 12.33 | 0.807 | 3.659 |
| 75 | 0.961 | 3.85 | 14.72 | 1.39 | 18.31 | 0.846 | 6.206 |
| 100 | 0.875 | 5.42 | 17.44 | 2.16 | 23.11 | 0.898 | 8.611 |
| 125 | 0.815 | 6.82 | 19.12 | 3.06 | 26.97 | 0.960 | 10.808 |
| 150 | 0.770 | 8.02 | 20.16 | 3.98 | 30.08 | 1.032 | 12.752 |
| 200 | 0.712 | 9.88 | 21.21 | 5.61 | 34.55 | 1.194 | 15.876 |
| 250 | 0.677 | 11.16 | 21.64 | 6.84 | 37.46 | 1.375 | 18.131 |
| 300 | 0.655 | 12.04 | 21.82 | 7.72 | 39.39 | 1.567 | 19.750 |
| 350 | 0.640 | 12.67 | 21.91 | 8.36 | 40.72 | 1.768 | 20.925 |
| 400 | 0.629 | 13.12 | 21.95 | 8.83 | 41.67 | 1.974 | 21.796 |
| 450 | 0.622 | 13.46 | 21.97 | 9.17 | 42.36 | 2.184 | 22.455 |
| 500 | 0.617 | 13.71 | 21.98 | 9.44 | 42.88 | 2.397 | 22.967 |
| 600 | 0.609 | 14.06 | 21.98 | 9.80 | 43.58 | 2.830 | 23.700 |
| 700 | 0.605 | 14.28 | 21.98 | 10.03 | 44.02 | 3.268 | 24.196 |
| 800 | 0.602 | 14.43 | 21.98 | 10.19 | 44.32 | 3.710 | 24.556 |
| 900 | 0.599 | 14.53 | 21.98 | 10.30 | 44.53 | 4.154 | 24.833 |
| 1000 | 0.598 | 14.61 | 21.97 | 10.38 | 44.67 | 4.600 | 25.055 |

Under 30 K the mesh is too coarse for the few modes that count.

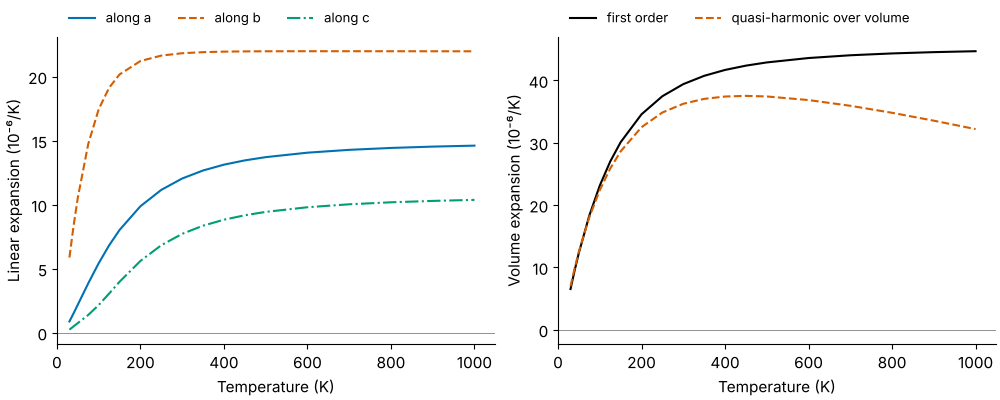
The coefficients of thermal expansion of S1, along the conventional cell's axes to first order (left) and of its volume (right). The quasi-harmonic curve ends where its least free energy leaves the volumes in the fit, or at 1,000 K.

### The quasi-harmonic approximation over volume

At each of these volumes the cell's shape and the atoms were relaxed in the static potential, and the phonons were calculated again. Energies are in meV per atom, the static one being measured from the static minimum.

| Change (%) | Volume (Å³/atom) | Static energy | Static pressure (GPa) | Lowest mode (THz) | Mean (THz) | Phonons' free energy at 0 K | 300 K | 600 K | 900 K | In the fit |
| --- | --- | --- | --- | --- | --- | --- | --- | --- | --- | --- |
| −3.5 | 15.598 | 2.33 | 1.396 | 0.29 | 10.237 | 63.51 | 32.50 | −58.76 | −187.20 | yes |
| −2.0 | 15.841 | 0.72 | 0.743 | 0.28 | 10.161 | 63.03 | 31.62 | −60.32 | −189.49 | yes |
| −1.0 | 16.002 | 0.18 | 0.353 | 0.28 | 10.113 | 62.73 | 31.05 | −61.34 | −190.98 | yes |
| 0.0 | 16.164 | 0.00 | 0.000 | 0.27 | 10.069 | 62.46 | 30.51 | −62.32 | −192.42 | yes |
| 1.0 | 16.326 | 0.16 | −0.316 | 0.26 | 10.028 | 62.21 | 29.99 | −63.26 | −193.80 | yes |
| 2.0 | 16.487 | 0.62 | −0.592 | 0.25 | 9.992 | 61.98 | 29.51 | −64.13 | −195.07 | yes |
| 3.5 | 16.730 | 1.78 | −0.927 | 0.23 | 9.948 | 61.71 | 28.90 | −65.25 | −196.73 | yes |
| 5.0 | 16.972 | 3.38 | −1.161 | 0.20 | 9.920 | 61.54 | 28.44 | −66.10 | −197.99 | yes |
| 7.0 | 17.295 | 5.92 | −1.352 | 0.18 | 9.898 | 61.40 | 28.00 | −66.94 | −199.23 | yes |
| 9.5 | 17.699 | 9.56 | −1.497 | 0.16i | 9.881 | 61.30 | 27.63 | −67.63 | −200.23 | no |

Modes that are imaginary or under 0.1 THz are left out of the sums, and take their entropy with them. So the fit uses the longest run of volumes round the static one in which a real lowest mode keeps a third of its frequency, the share that is left out changes by under 0.05%, the cell relaxed, and the results lie on smooth curves.

The static energy is fitted by a third-order Birch–Murnaghan curve, which gives the calculated pressures within 0.06 GPa, and the phonons' free energy by a parabola, which misses it at 300 K by at most 0.049 meV per atom. Their sum F is least at the equilibrium volume. There B = V·∂²F/∂V², α = (∂s/∂V)/B with s the entropy, and Cp = Cv + T·V·B·α².

| T (K) | Volume (Å³/atom) | B (GPa) | α volume (10⁻⁶/K) | The same to first order | Cp (J/(K mol of atoms)) |
| --- | --- | --- | --- | --- | --- |
| 0 | 16.2766 | 33.0 | 0.0 | 0.0 | 0.000 |
| 50 | 16.2808 | 32.8 | 12.5 | 12.3 | 3.692 |
| 75 | 16.2872 | 32.7 | 18.0 | 18.3 | 6.246 |
| 100 | 16.2957 | 32.5 | 22.4 | 23.1 | 8.654 |
| 125 | 16.3055 | 32.4 | 25.8 | 27.0 | 10.851 |
| 150 | 16.3165 | 32.2 | 28.6 | 30.1 | 12.793 |
| 200 | 16.3415 | 32.0 | 32.5 | 34.6 | 15.906 |
| 250 | 16.3691 | 31.7 | 34.8 | 37.5 | 18.146 |
| 300 | 16.3984 | 31.5 | 36.2 | 39.4 | 19.746 |
| 350 | 16.4285 | 31.3 | 37.0 | 40.7 | 20.900 |
| 400 | 16.4590 | 31.1 | 37.4 | 41.7 | 21.748 |
| 450 | 16.4900 | 30.9 | 37.5 | 42.4 | 22.384 |
| 500 | 16.5210 | 30.8 | 37.4 | 42.9 | 22.870 |
| 600 | 16.5825 | 30.6 | 36.8 | 43.6 | 23.550 |
| 700 | 16.6428 | 30.4 | 35.9 | 44.0 | 23.988 |
| 800 | 16.7017 | 30.4 | 34.8 | 44.3 | 24.285 |
| 900 | 16.7590 | 30.4 | 33.5 | 44.5 | 24.493 |
| 1000 | 16.8142 | 30.5 | 32.2 | 44.7 | 24.644 |

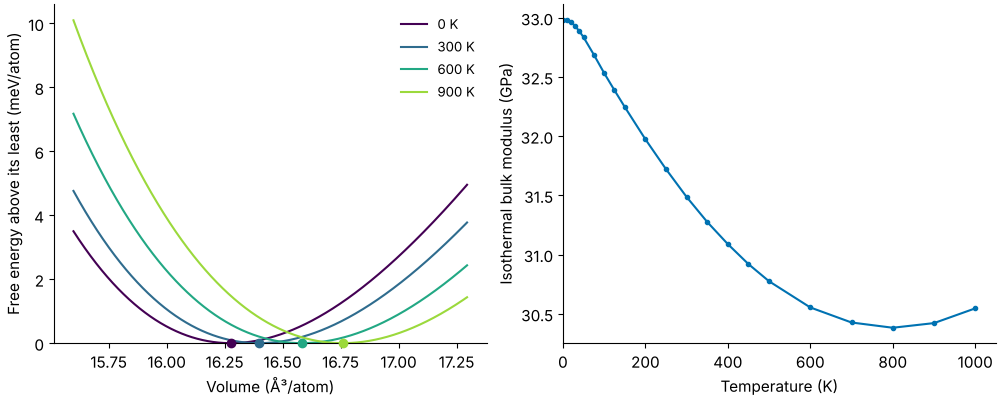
The fitted quasi-harmonic free energy of S1 against volume, each curve measured from its own lowest value, with a dot on each minimum that lies inside the range (left). The bulk modulus is the curvature at the minimum (right).

### Error bars

The first-order calculation was repeated with a supercell of 1280 atoms, a mesh of 6×6×4 and strains of ±1.0%. Its lowest mode is 0.28 THz. At 300 K the two runs give the following.

| Run | α along a (10⁻⁶/K) | along b | along c | α volume | γ = αBV/Cv | Static B (GPa) | Cp (J/(K mol of atoms)) | Entropy (J/(K mol of atoms)) |
| --- | --- | --- | --- | --- | --- | --- | --- | --- |
| Main | 12.04 | 21.82 | 7.72 | 39.39 | 0.65 | 33.43 | 19.75 | 21.67 |
| Repeated | 12.07 | 21.60 | 7.63 | 39.39 | 0.65 | 33.43 | 19.75 | 21.68 |

The fit over volume was repeated without an outer volume.

| Fit | B (GPa) | α volume (10⁻⁶/K) |
| --- | --- | --- |
| All volumes | 31.49 | 36.24 |
| Without the smallest | 32.46 | 35.94 |
| Without the largest | 31.35 | 36.97 |

The potential was tested against r²SCAN+rVV10 in a cell of 40 atoms of S1, at rest and with every atom moved at random by about 0.06 Å along each axis, one way and then the opposite way. The part of the forces that changes sign is harmonic, and the part that keeps its sign is anharmonic.

| Part | DFT's rms force (eV/Å) | The potential's over DFT's, by least squares | Rms miss |
| --- | --- | --- | --- |
| Harmonic | 0.9817 | 0.99 | 2% |
| Anharmonic | 0.2323 | 0.98 | 3% |

Scaling each set of constants to match DFT gives a further row. The expansion goes as the cubic constants over the square of the harmonic ones, γ as their plain ratio, B as the harmonic ones, and the entropy as −1.5R times their logarithm.

| Value | Source | Arithmetic | Change |
| --- | --- | --- | --- |
| Volume expansion, first order (10⁻⁶/K) | supercell, mesh and strain | 39.39 − 39.39 | 0.00 |
| Volume expansion, first order (10⁻⁶/K) | the two theories | 36.24 − 39.39 | −3.15 |
| Volume expansion, first order (10⁻⁶/K) | the potential against DFT | 39.39 × (0.99²/0.98 − 1) | 0.00 |
| Volume expansion, quasi-harmonic over volume (10⁻⁶/K) | the two theories | 39.39 − 36.24 | 3.15 |
| Volume expansion, quasi-harmonic over volume (10⁻⁶/K) | the fit's range | 36.97 − 36.24 | 0.73 |
| Volume expansion, quasi-harmonic over volume (10⁻⁶/K) | the potential against DFT | 36.24 × (0.99²/0.98 − 1) | 0.00 |
| Grüneisen parameter, αBV/Cv | supercell, mesh and strain | 0.65 − 0.65 | 0.00 |
| Grüneisen parameter, αBV/Cv | the two theories | −3.15 × 0.0166, which is BV/Cv in 10⁶ K | −0.05 |
| Grüneisen parameter, αBV/Cv | the potential against DFT | 0.65 × (0.99/0.98 − 1) | 0.01 |
| Cp (J/(K mol of atoms)) | supercell, mesh and strain | 19.75 − 19.75 | 0.00 |
| Cp (J/(K mol of atoms)) | the expansion's bar | 2 × 3.15/39.39 × 0.17, which is Cp − Cv | 0.03 |
| Vibrational entropy (J/(K mol of atoms)) | supercell, mesh and strain | 21.68 − 21.67 | 0.01 |
| Vibrational entropy (J/(K mol of atoms)) | the potential against DFT | 1.5R × ln 0.99 | −0.13 |
| Static bulk modulus (GPa) | supercell, mesh and strain | 33.43 − 33.43 | 0.00 |
| Static bulk modulus (GPa) | the potential against DFT | 33.43 × (1/0.99 − 1) | 0.34 |
| Bulk modulus, quasi-harmonic over volume (GPa) | the fit's range | 32.46 − 31.49 | 0.97 |
| Bulk modulus, quasi-harmonic over volume (GPa) | the potential against DFT | 31.49 × (1/0.99 − 1) | 0.32 |

A value's bar is the root of the sum of the squares of its changes, and at least one in the last place that is printed.

## The polymorph's values

| At 300 K | Value | Error bar | The bar covers |
| --- | --- | --- | --- |
| Volume expansion, first order (10⁻⁶/K) | 39.4 | ±3.1 | supercell, mesh and strain; the two theories; the potential against DFT |
| Volume expansion, quasi-harmonic over volume (10⁻⁶/K) | 36.2 | ±3.2 | the two theories; the fit's range; the potential against DFT |
| Grüneisen parameter, αBV/Cv | 0.65 | ±0.05 | supercell, mesh and strain; the two theories; the potential against DFT |
| Cp (J/(K mol of atoms)) | 19.75 | ±0.03 | supercell, mesh and strain; the expansion's bar |
| Vibrational entropy (J/(K mol of atoms)) | 21.67 | ±0.13 | supercell, mesh and strain; the potential against DFT |
| Static bulk modulus (GPa) | 33.4 | ±0.3 | supercell, mesh and strain; the potential against DFT |
| Bulk modulus, quasi-harmonic over volume (GPa) | 31.5 | ±1.0 | the fit's range; the potential against DFT |
| Cp (J/(g K)) | 0.484 | ±0.001 | supercell, mesh and strain; the expansion's bar |
| Debye temperature of the hot limit, from the mean square frequency (K) | 724 | not calculated | nothing |

The linear expansion of S1 at 300 K, to first order and in 10⁻⁶/K, is:

| Run | Along a | Along b | Along c | Least principal value | Middle | Greatest |
| --- | --- | --- | --- | --- | --- | --- |
| Main | 12.0 | 21.8 | 7.7 | 5.2 | 12.3 | 21.9 |
| Repeated with other settings | 12.1 | 21.6 | 7.6 | 5.5 | 12.3 | 21.6 |

As a test, six supercells were drawn from the harmonic phonons' own distribution of displacements, with zero-point motion. This is the rms force that the harmonic constants miss in them, as a share of the whole, at the first of 100, 300 and 600 K where it passes 40%. The test's supercell is smaller than the phonons', and has harmonic constants of its own. A large share need not shift an element's mean frequency much.

| T (K) | All atoms of S1 | O | Mg | S | Sb |
| --- | --- | --- | --- | --- | --- |
| 600 | 33% | 33% | 40% | 39% | 25% |

No bar covers anharmonicity beyond the quasi-harmonic level or the functional's error. The test against DFT enters only as overall ratios of the forces in a fixed cell, and strains nothing, so the potential's error can be far over these bars, most of all in the bulk modulus. For Mg in S1 40% of the rms force isn't harmonic at 600 K, so that element's motion is rough from there. No separate long-range electric term is added to the phonons, so the splitting of longitudinal from transverse optical modes is missing at Γ and rough near it. Values above room temperature assume that the phase survives.

Further known sources of error: the form of the fit or interpolation.
